# Piezoelectricity, polarisation and second harmonics: Ba12Mg7Be2As6Cl24, polymorph F1

The nominal charges in Ba12Mg7Be2As6Cl24 are Ba +2, Mg +2, Be +2, As -3 and Cl -1.

The state of this polymorph that was run is F1-1.

## Strained cells

The point group 1 has no inversion centre, so a strain can polarise the crystal. The relaxed cell was strained in each of the six ways, in both senses, with the atoms held at their fractional places. Each cell gave its polarisation as a Berry phase, its stress and its forces, in r²SCAN+rVV10 in our DFT code, on a mesh of 4×3×2 k-points. Shears are engineering strains, and a positive stress is a tension. The phases are along the cell's three vectors, in cycles, and only their changes mean anything. For each cell our DFT code printed the axis, the mesh, and the electronic, ionic and total phases, and returned the stress in GPa, as xx, yy, zz, yz, xz and xy, and the forces in eV/Å:

```
strain xx +1%
b1 4×3×2 -0.78061168 218.92493215 218.14432047
b2 4×3×2 0.51779794 229.70011507 230.21791301
b3 4×3×2 0.53061150 231.40259141 231.93320291
stress 0.6576 0.2399 0.2533 0.0017 -0.0298 0.0001
Be1 0.00610 0.00190 -0.02702
Be2 -0.00534 0.01060 0.01336
Mg1 0.03389 0.01334 -0.02274
Mg2 -0.01703 -0.01855 0.04382
Mg3 -0.00540 0.01381 0.02259
Mg4 0.01340 -0.01100 -0.01893
Mg5 -0.03825 0.01068 0.02436
Mg6 -0.04528 0.00139 0.00503
Mg7 0.01805 -0.02579 -0.02890
Cl1 0.03662 -0.00421 0.00503
Cl2 -0.01383 -0.00617 0.01072
Cl3 -0.00164 0.00387 -0.00096
Cl4 -0.00003 -0.00176 0.00517
Cl5 -0.00068 -0.00302 0.00593
Cl6 -0.00538 0.00427 0.01332
Cl7 0.00192 -0.00900 -0.00285
Cl8 -0.00802 0.00389 0.00231
Cl9 0.00339 0.00082 0.00471
Cl10 0.00105 0.00354 -0.00304
Cl11 -0.00186 -0.00184 0.00695
Cl12 0.00228 0.00298 -0.00520
Cl13 0.00007 0.00015 -0.00863
Cl14 -0.00347 0.00267 0.01208
Cl15 0.02234 0.00018 -0.00524
Cl16 -0.00036 -0.00173 0.01764
Cl17 -0.02682 0.00118 0.00319
Cl18 0.00270 0.00145 -0.00279
Cl19 -0.00099 -0.00008 -0.00784
Cl20 0.00191 -0.00434 0.00165
Cl21 0.00205 -0.00327 -0.01448
Cl22 0.00130 0.00643 0.00311
Cl23 0.00026 -0.00463 -0.01122
Cl24 0.00575 0.00180 0.01165
As1 0.00009 0.00910 -0.02029
As2 0.06193 0.00825 0.00363
As3 -0.00086 -0.02103 0.02005
As4 -0.07472 -0.01279 0.07329
As5 -0.03180 0.00789 -0.03600
As6 0.07321 0.01170 -0.06305
Ba1 0.00170 -0.00421 -0.00434
Ba2 -0.00760 0.00152 -0.00669
Ba3 -0.01500 -0.00329 0.01489
Ba4 0.01142 0.00177 -0.03807
Ba5 0.00391 -0.00527 0.00118
Ba6 -0.00112 0.00602 -0.00004
Ba7 0.01374 -0.00688 -0.03114
Ba8 0.00427 0.00794 0.03477
Ba9 -0.00151 0.00229 -0.00546
Ba10 -0.00433 0.00278 -0.00508
Ba11 -0.01049 -0.00989 -0.02703
Ba12 -0.00157 0.01455 0.03661

strain xx -1%
b1 4×3×2 -0.78283177 218.92493215 218.14210039
b2 4×3×2 0.51806418 229.70011507 230.21817925
b3 4×3×2 0.53050590 231.40259141 231.93309731
stress -0.7016 -0.2503 -0.2643 0.0002 0.0371 -0.0010
Be1 -0.01045 -0.00321 0.03085
Be2 0.00902 -0.00993 -0.01769
Mg1 -0.04305 -0.01659 0.02448
Mg2 0.02120 0.01786 -0.05001
Mg3 0.00622 -0.01576 -0.02725
Mg4 -0.02347 0.01294 0.01951
Mg5 0.05202 -0.01082 -0.02647
Mg6 0.05373 -0.00058 -0.00638
Mg7 -0.02169 0.02997 0.03388
Cl1 -0.03973 0.00311 -0.00405
Cl2 0.01346 0.00628 -0.01020
Cl3 0.00217 -0.00370 0.00097
Cl4 0.00032 0.00100 -0.00528
Cl5 0.00131 0.00414 -0.00614
Cl6 0.00434 -0.00381 -0.01453
Cl7 -0.00391 0.00862 0.00110
Cl8 0.01212 -0.00254 -0.00022
Cl9 -0.00368 -0.00049 -0.00400
Cl10 0.00143 -0.00447 0.00214
Cl11 0.00149 0.00127 -0.00742
Cl12 -0.00251 -0.00296 0.00453
Cl13 0.00022 0.00004 0.00834
Cl14 0.00413 -0.00240 -0.01175
Cl15 -0.02535 0.00011 0.00384
Cl16 0.00127 0.00174 -0.01755
Cl17 0.02882 -0.00085 -0.00281
Cl18 -0.00229 -0.00196 0.00194
Cl19 0.00082 -0.00028 0.00744
Cl20 -0.00231 0.00560 -0.00221
Cl21 -0.00331 0.00216 0.01461
Cl22 -0.00168 -0.00657 -0.00306
Cl23 0.00111 0.00300 0.01175
Cl24 -0.00889 -0.00207 -0.00942
As1 0.00963 -0.00757 0.02273
As2 -0.06958 -0.00657 0.00502
As3 -0.00723 0.02230 -0.02447
As4 0.08302 0.01036 -0.07236
As5 0.03554 -0.01076 0.03542
As6 -0.08068 -0.01373 0.06149
Ba1 -0.00192 0.00611 0.00598
Ba2 0.00661 -0.00149 0.00749
Ba3 0.01793 0.00083 -0.01557
Ba4 -0.01048 -0.00074 0.03987
Ba5 -0.00446 0.00485 -0.00228
Ba6 0.00128 -0.00549 -0.00007
Ba7 -0.01580 0.00739 0.03203
Ba8 -0.00610 -0.00730 -0.03570
Ba9 0.00189 -0.00381 0.00699
Ba10 0.00436 -0.00187 0.00513
Ba11 0.01211 0.00987 0.02752
Ba12 0.00099 -0.01127 -0.03826

strain yy +1%
b1 4×3×2 -0.78330922 218.92493215 218.14162293
b2 4×3×2 0.51857356 229.70011507 230.21868863
b3 4×3×2 0.53009623 231.40259141 231.93268764
stress 0.2367 0.7808 0.2276 0.0393 0.0058 0.0090
Be1 -0.01814 0.02418 0.01096
Be2 0.03086 -0.00693 -0.00800
Mg1 -0.00728 0.00649 -0.01831
Mg2 0.02070 0.00098 -0.00462
Mg3 0.02089 0.04566 0.01353
Mg4 -0.01733 -0.03908 -0.00456
Mg5 0.03124 0.02075 -0.01389
Mg6 0.02102 -0.02644 0.02957
Mg7 -0.01110 -0.02218 -0.00571
Cl1 0.00968 0.00580 0.00647
Cl2 -0.02122 -0.03130 0.00643
Cl3 0.02164 0.00124 0.00238
Cl4 -0.01401 0.00147 0.00044
Cl5 0.02273 0.00248 0.00116
Cl6 0.01092 0.00931 0.00134
Cl7 -0.00217 -0.01714 -0.00319
Cl8 0.01121 0.01698 0.00475
Cl9 0.01019 0.00092 0.00125
Cl10 -0.00167 0.02290 -0.01426
Cl11 0.01298 0.00098 0.00250
Cl12 0.00896 0.00327 -0.00192
Cl13 -0.00471 0.00181 -0.00207
Cl14 -0.01014 0.00504 0.00588
Cl15 0.00293 0.02444 -0.00659
Cl16 -0.02022 0.00960 0.00163
Cl17 -0.00123 -0.02820 0.01803
Cl18 -0.01374 0.00087 0.00368
Cl19 0.01495 -0.00627 -0.00267
Cl20 -0.02156 -0.00122 -0.00233
Cl21 0.01698 -0.01097 -0.00534
Cl22 -0.02139 0.00528 0.00475
Cl23 -0.00845 -0.01034 -0.00681
Cl24 0.00541 -0.02739 0.00916
As1 0.04244 0.01204 -0.00089
As2 -0.03779 0.00288 0.02723
As3 -0.07578 -0.02838 -0.02388
As4 -0.03078 -0.00270 0.05039
As5 -0.00563 0.05707 -0.03242
As6 0.03505 -0.01572 -0.04433
Ba1 -0.00349 -0.00433 -0.00632
Ba2 0.00782 0.00753 -0.01149
Ba3 0.00751 -0.01482 0.01569
Ba4 -0.01534 0.00099 -0.00847
Ba5 0.00084 -0.00741 0.00260
Ba6 -0.00192 0.00760 0.00227
Ba7 0.01005 0.01096 -0.02809
Ba8 -0.00394 -0.01034 0.03210
Ba9 -0.00596 0.00140 -0.00681
Ba10 -0.00529 -0.00507 0.00362
Ba11 -0.00526 -0.01460 -0.02156
Ba12 0.00853 0.01994 0.02667

strain yy -1%
b1 4×3×2 -0.78013195 218.92493215 218.14480020
b2 4×3×2 0.51727642 229.70011507 230.21739149
b3 4×3×2 0.53101942 231.40259141 231.93361083
stress -0.2538 -0.8370 -0.2361 -0.0448 -0.0057 -0.0132
Be1 0.02134 -0.02882 -0.01217
Be2 -0.03587 0.01011 0.00887
Mg1 0.00867 -0.01049 0.01967
Mg2 -0.02375 -0.00254 0.00126
Mg3 -0.02587 -0.05428 -0.01657
Mg4 0.01787 0.04650 0.00429
Mg5 -0.03173 -0.02476 0.01424
Mg6 -0.02512 0.03137 -0.03320
Mg7 0.01343 0.02992 0.00917
Cl1 -0.01270 -0.00818 -0.00615
Cl2 0.02409 0.03293 -0.00499
Cl3 -0.02409 -0.00082 -0.00252
Cl4 0.01643 -0.00249 -0.00023
Cl5 -0.02522 -0.00165 -0.00107
Cl6 -0.01363 -0.00871 -0.00218
Cl7 0.00038 0.01578 0.00150
Cl8 -0.00847 -0.01610 -0.00278
Cl9 -0.01216 -0.00034 -0.00039
Cl10 0.00215 -0.02793 0.01430
Cl11 -0.01538 -0.00177 -0.00262
Cl12 -0.01080 -0.00322 0.00111
Cl13 0.00621 -0.00199 0.00129
Cl14 0.01238 -0.00477 -0.00522
Cl15 -0.00324 -0.02986 0.00592
Cl16 0.02349 -0.00973 -0.00137
Cl17 0.00039 0.03321 -0.01878
Cl18 0.01636 -0.00153 -0.00497
Cl19 -0.01746 0.00628 0.00214
Cl20 0.02407 0.00210 0.00212
Cl21 -0.02039 0.00959 0.00543
Cl22 0.02398 -0.00528 -0.00507
Cl23 0.01125 0.00892 0.00761
Cl24 -0.00583 0.03281 -0.00726
As1 -0.04237 -0.00861 0.00199
As2 0.04452 0.00093 -0.02179
As3 0.08089 0.02818 0.02335
As4 0.03867 0.00015 -0.04859
As5 0.00388 -0.06538 0.03199
As6 -0.04236 0.01569 0.04147
Ba1 0.00387 0.00600 0.00791
Ba2 -0.00960 -0.00855 0.01206
Ba3 -0.00826 0.01287 -0.01625
Ba4 0.01790 -0.00102 0.01029
Ba5 -0.00117 0.00768 -0.00347
Ba6 0.00193 -0.00658 -0.00260
Ba7 -0.01056 -0.01384 0.02934
Ba8 0.00370 0.01477 -0.03355
Ba9 0.00685 -0.00329 0.00804
Ba10 0.00573 0.00746 -0.00374
Ba11 0.00462 0.01557 0.02160
Ba12 -0.00903 -0.01626 -0.02949

strain zz +1%
b1 4×3×2 -0.78070515 218.92493215 218.14422701
b2 4×3×2 0.51648055 229.70011507 230.21659562
b3 4×3×2 0.53151437 231.40259141 231.93410578
stress 0.2498 0.2268 0.7012 -0.0150 0.0019 -0.0089
Be1 -0.00320 -0.00058 -0.01342
Be2 -0.00010 -0.00262 -0.00681
Mg1 -0.01133 0.01474 0.03912
Mg2 -0.01484 0.01979 -0.01728
Mg3 -0.01763 -0.03365 -0.02076
Mg4 -0.02578 0.02712 0.04866
Mg5 0.01889 -0.02625 -0.04129
Mg6 0.00844 -0.00643 -0.03086
Mg7 0.03278 0.02565 0.01409
Cl1 0.00689 -0.01416 0.05746
Cl2 0.00909 -0.00216 0.03250
Cl3 -0.00892 0.00172 -0.00653
Cl4 0.02527 -0.00366 0.00332
Cl5 -0.00942 -0.00604 0.00760
Cl6 -0.03116 -0.00221 0.00253
Cl7 -0.03138 -0.02872 -0.06240
Cl8 0.03878 0.02595 0.06229
Cl9 -0.01892 -0.00328 0.00378
Cl10 0.01323 -0.02935 -0.09845
Cl11 -0.02402 -0.00332 0.00328
Cl12 -0.02386 0.00611 -0.00431
Cl13 0.01822 0.00367 0.00047
Cl14 0.01905 -0.00500 0.00251
Cl15 0.01664 0.01280 -0.11554
Cl16 0.03870 -0.00604 0.01885
Cl17 -0.01465 0.02410 0.07289
Cl18 0.02296 0.00066 -0.00239
Cl19 -0.02269 0.00589 -0.00366
Cl20 0.01064 -0.00069 0.00233
Cl21 -0.03818 0.01000 -0.01325
Cl22 0.00942 -0.00141 -0.00151
Cl23 0.03072 0.00047 0.00462
Cl24 -0.01994 -0.01987 0.08978
As1 0.00233 0.00211 -0.02807
As2 0.02834 0.00172 0.04375
As3 -0.00574 0.00106 0.01832
As4 -0.01835 -0.00328 0.03794
As5 -0.00748 -0.00114 -0.07155
As6 0.01370 0.00689 -0.02077
Ba1 0.00195 -0.00009 0.00334
Ba2 -0.01767 0.00433 -0.01298
Ba3 -0.00605 -0.00705 0.04387
Ba4 0.00592 -0.01612 -0.02772
Ba5 0.00398 -0.00616 0.00237
Ba6 0.00155 0.00142 -0.00151
Ba7 -0.00019 0.01273 -0.00741
Ba8 0.00193 -0.00762 0.02336
Ba9 0.00302 0.00766 -0.00499
Ba10 -0.00238 -0.00037 0.00104
Ba11 -0.00905 0.00718 -0.03591
Ba12 0.00047 0.01348 0.00927

strain zz -1%
b1 4×3×2 -0.78269713 218.92493215 218.14223502
b2 4×3×2 0.51939709 229.70011507 230.21951216
b3 4×3×2 0.52958427 231.40259141 231.93217568
stress -0.2680 -0.2369 -0.7470 0.0215 -0.0022 0.0089
Be1 0.00241 -0.00101 0.01432
Be2 -0.00062 0.00399 0.00598
Mg1 0.01199 -0.01768 -0.05131
Mg2 0.01743 -0.02406 0.02061
Mg3 0.01929 0.03559 0.02521
Mg4 0.02661 -0.03092 -0.05925
Mg5 -0.01759 0.03024 0.04991
Mg6 -0.01247 0.00699 0.03989
Mg7 -0.03694 -0.02629 -0.01760
Cl1 -0.00873 0.01574 -0.06235
Cl2 -0.01127 0.00212 -0.03374
Cl3 0.01086 -0.00151 0.00694
Cl4 -0.02802 0.00312 -0.00319
Cl5 0.01155 0.00741 -0.00778
Cl6 0.03369 0.00307 -0.00242
Cl7 0.03501 0.03052 0.06646
Cl8 -0.04156 -0.02726 -0.06638
Cl9 0.02097 0.00413 -0.00311
Cl10 -0.01430 0.03253 0.10837
Cl11 0.02650 0.00297 -0.00327
Cl12 0.02640 -0.00653 0.00363
Cl13 -0.02029 -0.00373 -0.00196
Cl14 -0.02085 0.00588 -0.00108
Cl15 -0.01827 -0.01168 0.12832
Cl16 -0.04217 0.00692 -0.01912
Cl17 0.01587 -0.02754 -0.08127
Cl18 -0.02530 -0.00117 0.00134
Cl19 0.02523 -0.00683 0.00267
Cl20 -0.01269 0.00157 -0.00276
Cl21 0.04122 -0.01250 0.01338
Cl22 -0.01122 0.00191 0.00174
Cl23 -0.03294 -0.00219 -0.00585
Cl24 0.02222 0.01966 -0.09830
As1 0.00154 -0.00180 0.03047
As2 -0.02833 0.00061 -0.03715
As3 0.00438 0.00212 -0.02202
As4 0.02312 0.00047 -0.03358
As5 0.00744 -0.00149 0.07018
As6 -0.01790 -0.00793 0.01520
Ba1 -0.00193 0.00192 -0.00237
Ba2 0.01795 -0.00490 0.01316
Ba3 0.00662 0.00586 -0.04547
Ba4 -0.00520 0.01806 0.02784
Ba5 -0.00440 0.00564 -0.00264
Ba6 -0.00201 -0.00069 0.00143
Ba7 0.00037 -0.01454 0.00295
Ba8 -0.00177 0.01018 -0.02023
Ba9 -0.00268 -0.00935 0.00560
Ba10 0.00248 0.00172 0.00020
Ba11 0.00836 -0.00919 0.03581
Ba12 -0.00005 -0.01015 -0.00748

strain yz +2%
b1 4×3×2 -0.78345169 218.92493215 218.14148046
b2 4×3×2 0.51747800 229.70011507 230.21759307
b3 4×3×2 0.52924972 231.40259141 231.93184113
stress -0.0087 0.0715 -0.0500 0.4451 -0.0293 0.0125
Be1 -0.01902 0.02078 0.00763
Be2 0.01505 -0.02118 -0.00463
Mg1 0.00205 -0.08324 0.04841
Mg2 -0.00096 0.01430 0.02639
Mg3 -0.01922 0.05498 -0.06868
Mg4 0.00493 -0.02482 0.05881
Mg5 0.01096 -0.00580 -0.05974
Mg6 0.00351 0.09807 -0.01780
Mg7 0.01661 -0.05041 0.06208
Cl1 0.00408 0.01603 -0.02531
Cl2 -0.03533 0.01583 -0.01064
Cl3 0.04106 0.00172 0.00817
Cl4 -0.05009 -0.00126 -0.00742
Cl5 0.04291 0.00230 -0.01373
Cl6 0.04389 0.00260 -0.00653
Cl7 -0.00421 -0.00382 -0.07431
Cl8 0.00556 0.01063 0.06358
Cl9 0.04031 0.00098 -0.00521
Cl10 0.00748 -0.03074 -0.06513
Cl11 0.05225 0.00205 -0.00833
Cl12 0.03918 -0.00047 0.01119
Cl13 -0.03156 0.00052 0.00909
Cl14 -0.04298 0.00673 -0.00834
Cl15 0.01162 -0.00326 0.02026
Cl16 -0.05692 -0.00028 -0.01181
Cl17 -0.00569 0.03512 0.05540
Cl18 -0.04910 0.00352 0.00263
Cl19 0.04985 -0.00638 0.01411
Cl20 -0.04223 -0.00007 -0.00274
Cl21 0.06543 -0.01052 0.02031
Cl22 -0.04005 0.00643 -0.00009
Cl23 -0.04032 -0.01681 0.00184
Cl24 -0.00068 0.01509 -0.03272
As1 -0.03653 -0.02402 -0.00614
As2 -0.00019 0.07309 0.00356
As3 0.00962 -0.04877 -0.00529
As4 -0.06414 0.12890 -0.01783
As5 0.00288 -0.09766 0.01966
As6 0.06085 -0.11578 0.01293
Ba1 -0.00953 -0.00092 0.00084
Ba2 0.02111 -0.01881 0.00686
Ba3 0.01207 0.00753 -0.00240
Ba4 -0.01062 0.00801 -0.03591
Ba5 -0.00750 0.00208 -0.01055
Ba6 -0.00403 0.00045 0.00143
Ba7 0.01026 -0.02892 0.01479
Ba8 -0.01219 0.04102 -0.00798
Ba9 -0.01119 -0.00951 0.00973
Ba10 -0.00070 0.01807 -0.00412
Ba11 0.00233 -0.02473 0.00303
Ba12 0.01910 0.04134 0.03056

strain yz -2%
b1 4×3×2 -0.77998279 218.92493215 218.14494936
b2 4×3×2 0.51840319 229.70011507 230.21851827
b3 4×3×2 0.53187461 231.40259141 231.93446601
stress -0.0118 -0.0968 0.0233 -0.4433 0.0267 -0.0112
Be1 0.01893 -0.02621 -0.00733
Be2 -0.01651 0.02823 0.00471
Mg1 0.00011 0.08119 -0.04122
Mg2 0.00038 -0.02237 -0.02587
Mg3 0.01802 -0.05448 0.06255
Mg4 -0.00469 0.02394 -0.05990
Mg5 -0.01019 0.00948 0.06120
Mg6 -0.00747 -0.09720 0.01072
Mg7 -0.01845 0.05005 -0.05650
Cl1 -0.00643 -0.01641 0.02351
Cl2 0.03531 -0.01434 0.01027
Cl3 -0.04171 -0.00124 -0.00777
Cl4 0.04934 0.00024 0.00745
Cl5 -0.04367 -0.00130 0.01304
Cl6 -0.04370 -0.00308 0.00769
Cl7 0.00356 0.00355 0.07469
Cl8 -0.00405 -0.00951 -0.06276
Cl9 -0.03956 -0.00187 0.00465
Cl10 -0.00696 0.02997 0.06636
Cl11 -0.05157 -0.00306 0.00778
Cl12 -0.03791 0.00144 -0.01000
Cl13 0.03095 0.00025 -0.00920
Cl14 0.04309 -0.00719 0.00839
Cl15 -0.01136 0.00120 -0.02169
Cl16 0.05659 -0.00191 0.01265
Cl17 0.00522 -0.03576 -0.05729
Cl18 0.04868 -0.00371 -0.00344
Cl19 -0.04938 0.00656 -0.01437
Cl20 0.04304 0.00109 0.00208
Cl21 -0.06481 0.01047 -0.02013
Cl22 0.04081 -0.00646 0.00009
Cl23 0.03962 0.01660 -0.00280
Cl24 -0.00067 -0.01297 0.03495
As1 0.04101 0.02949 0.01043
As2 -0.00358 -0.07235 -0.00263
As3 -0.00997 0.04534 0.00093
As4 0.06913 -0.13632 0.02251
As5 0.00258 0.09826 -0.01549
As6 -0.06538 0.11760 -0.01801
Ba1 0.00977 0.00356 0.00094
Ba2 -0.02159 0.01773 -0.00382
Ba3 -0.01195 -0.01082 -0.00127
Ba4 0.01041 -0.00291 0.03193
Ba5 0.00668 -0.00240 0.00862
Ba6 0.00380 -0.00083 -0.00170
Ba7 -0.01038 0.03335 -0.01517
Ba8 0.01329 -0.04353 0.00738
Ba9 0.01155 0.00793 -0.00760
Ba10 0.00144 -0.01597 0.00177
Ba11 -0.00262 0.02603 -0.00093
Ba12 -0.01876 -0.03935 -0.03045

strain xz +2%
b1 4×3×2 -0.78139023 218.92493215 218.14354192
b2 4×3×2 0.51656133 229.70011507 230.21667640
b3 4×3×2 0.53112313 231.40259141 231.93371454
stress -0.0837 0.0025 -0.0187 -0.0214 0.4967 -0.0145
Be1 -0.07107 -0.01339 -0.01338
Be2 0.04081 0.01818 0.01172
Mg1 -0.07276 -0.01056 -0.01981
Mg2 0.10565 -0.00191 -0.03361
Mg3 0.05806 -0.01850 -0.04078
Mg4 -0.05150 0.00196 -0.05456
Mg5 0.05654 0.01173 0.03907
Mg6 0.03107 0.01080 0.02322
Mg7 -0.07845 0.01646 0.06888
Cl1 0.01598 -0.00124 0.01896
Cl2 0.01716 -0.02876 0.02300
Cl3 -0.00390 0.03942 -0.01524
Cl4 0.00819 -0.04872 0.05062
Cl5 0.01307 0.04493 -0.01704
Cl6 0.02692 0.04504 -0.06476
Cl7 -0.01057 -0.00216 -0.05738
Cl8 0.01608 0.00356 0.07503
Cl9 0.01132 0.03621 -0.03295
Cl10 -0.00608 0.01039 0.02971
Cl11 0.01553 0.05001 -0.05209
Cl12 -0.00796 0.03640 -0.04385
Cl13 -0.01549 -0.02538 0.03419
Cl14 0.01814 -0.04081 0.03304
Cl15 -0.01203 0.01079 0.03237
Cl16 0.02922 -0.04870 0.07505
Cl17 0.00774 -0.00996 -0.03729
Cl18 -0.00847 -0.04690 0.04656
Cl19 -0.01282 0.04892 -0.04927
Cl20 0.00325 -0.04216 0.01867
Cl21 -0.02519 0.05745 -0.07056
Cl22 0.00142 -0.04184 0.01510
Cl23 -0.02205 -0.04403 0.06443
Cl24 0.02182 0.00069 -0.04653
As1 -0.04906 -0.04189 0.01526
As2 0.01763 -0.00021 0.05587
As3 0.05181 0.00653 -0.02079
As4 0.16605 -0.06358 -0.04775
As5 -0.10253 0.00911 -0.01963
As6 -0.13717 0.06002 0.03635
Ba1 -0.00553 -0.00989 0.00885
Ba2 -0.00661 0.02022 -0.03037
Ba3 0.02073 0.00405 -0.01709
Ba4 -0.06991 -0.01726 0.02205
Ba5 0.00889 -0.00606 0.00646
Ba6 -0.00493 -0.00521 0.00454
Ba7 -0.04856 0.01091 0.00930
Ba8 0.05555 -0.01146 -0.00841
Ba9 -0.01517 -0.01149 0.00707
Ba10 -0.00579 0.00654 -0.01288
Ba11 -0.03892 0.00371 -0.00885
Ba12 0.06389 0.02805 -0.01062

strain xz -2%
b1 4×3×2 -0.78206689 218.92493215 218.14286526
b2 4×3×2 0.51930508 229.70011507 230.21942015
b3 4×3×2 0.52993576 231.40259141 231.93252717
stress 0.0498 -0.0205 -0.0269 0.0347 -0.4952 0.0147
Be1 0.06328 0.01048 0.02190
Be2 -0.03531 -0.01573 -0.01800
Mg1 0.07048 0.00871 0.02259
Mg2 -0.09867 -0.00234 0.02686
Mg3 -0.05630 0.01894 0.03640
Mg4 0.05112 -0.00382 0.05678
Mg5 -0.05474 -0.00894 -0.04049
Mg6 -0.02974 -0.01054 -0.02136
Mg7 0.07096 -0.01478 -0.06429
Cl1 -0.01644 0.00089 -0.02154
Cl2 -0.02010 0.03056 -0.02590
Cl3 0.00622 -0.03911 0.01632
Cl4 -0.01313 0.04810 -0.05128
Cl5 -0.01057 -0.04320 0.01531
Cl6 -0.01980 -0.04538 0.06093
Cl7 0.01406 0.00395 0.05913
Cl8 -0.01873 -0.00517 -0.07484
Cl9 -0.00724 -0.03712 0.03214
Cl10 0.00620 -0.01061 -0.03167
Cl11 -0.01035 -0.05017 0.05073
Cl12 0.01280 -0.03563 0.04488
Cl13 0.01114 0.02629 -0.03315
Cl14 -0.02175 0.04053 -0.03453
Cl15 0.01093 -0.01213 -0.03475
Cl16 -0.03643 0.04783 -0.07911
Cl17 -0.00767 0.00900 0.03847
Cl18 0.00403 0.04646 -0.04705
Cl19 0.01761 -0.04953 0.04995
Cl20 -0.00575 0.04351 -0.01965
Cl21 0.03210 -0.05763 0.07304
Cl22 -0.00364 0.04195 -0.01461
Cl23 0.01547 0.04303 -0.06179
Cl24 -0.02233 0.00010 0.04722
As1 0.04986 0.04575 -0.01015
As2 -0.01935 0.00339 -0.05032
As3 -0.04745 -0.00614 0.01227
As4 -0.15342 0.06150 0.04836
As5 0.09874 -0.01341 0.02464
As6 0.12765 -0.06150 -0.04024
Ba1 0.00439 0.01223 -0.00723
Ba2 0.00732 -0.02182 0.03175
Ba3 -0.01886 -0.00503 0.01048
Ba4 0.06963 0.01694 -0.01289
Ba5 -0.01024 0.00619 -0.00831
Ba6 0.00515 0.00488 -0.00457
Ba7 0.04778 -0.01173 -0.00146
Ba8 -0.05470 0.01326 0.00065
Ba9 0.01511 0.00894 -0.00465
Ba10 0.00735 -0.00489 0.01417
Ba11 0.03806 -0.00521 0.01500
Ba12 -0.06472 -0.02183 0.00381

strain xy +2%
b1 4×3×2 -0.78118902 218.92493215 218.14374313
b2 4×3×2 0.51586827 229.70011507 230.21598334
b3 4×3×2 0.52984072 231.40259141 231.93243213
stress -0.0141 -0.0015 -0.0271 0.0064 -0.0146 0.5098
Be1 -0.00787 -0.04465 -0.01659
Be2 0.03188 0.07434 0.01365
Mg1 0.02933 -0.01326 -0.01460
Mg2 -0.04694 0.05549 -0.00309
Mg3 0.02461 0.04534 -0.02082
Mg4 -0.03509 -0.03615 0.00231
Mg5 0.02760 0.06192 0.01556
Mg6 0.00107 0.04816 0.00930
Mg7 -0.05255 -0.02416 0.02543
Cl1 -0.00430 0.00968 -0.00548
Cl2 -0.01117 -0.03443 -0.03313
Cl3 0.00564 0.04405 0.04092
Cl4 -0.00112 -0.03199 -0.05120
Cl5 -0.01000 0.04760 0.04316
Cl6 0.01053 0.02386 0.04062
Cl7 -0.02236 -0.00712 -0.01198
Cl8 0.01145 0.02768 0.01079
Cl9 -0.00320 0.02141 0.03890
Cl10 0.00380 0.00208 0.00528
Cl11 -0.00463 0.02706 0.05367
Cl12 0.00582 0.01905 0.03559
Cl13 0.00680 -0.00735 -0.02480
Cl14 0.00302 -0.02194 -0.03774
Cl15 -0.00584 0.00214 0.01312
Cl16 0.00658 -0.03601 -0.05117
Cl17 0.00215 0.00281 -0.00408
Cl18 0.00581 -0.03191 -0.05109
Cl19 -0.00093 0.03272 0.05223
Cl20 -0.00816 -0.04498 -0.04142
Cl21 -0.00882 0.03230 0.06247
Cl22 0.01351 -0.04490 -0.04005
Cl23 -0.01021 -0.01764 -0.04129
Cl24 0.00733 0.00338 0.00085
As1 0.00884 0.08506 -0.03956
As2 0.03100 -0.07611 -0.00024
As3 -0.03584 -0.17197 0.01037
As4 -0.04286 -0.10590 -0.05681
As5 0.03665 -0.02540 0.01111
As6 0.03962 0.11587 0.05012
Ba1 -0.00600 -0.01001 -0.01025
Ba2 -0.00919 0.01610 0.02708
Ba3 -0.00105 0.01326 0.00917
Ba4 -0.00063 -0.02240 -0.00648
Ba5 -0.00866 0.00140 -0.01201
Ba6 0.00646 -0.00316 -0.00559
Ba7 -0.02452 0.02061 0.01167
Ba8 0.02422 -0.01620 -0.01243
Ba9 0.00614 -0.01196 -0.01428
Ba10 0.01391 -0.00670 0.00410
Ba11 -0.02063 0.00212 0.00625
Ba12 0.01878 0.01085 0.01241

strain xy -2%
b1 4×3×2 -0.78224139 218.92493215 218.14269077
b2 4×3×2 0.52004934 229.70011507 230.22016441
b3 4×3×2 0.53129114 231.40259141 231.93388255
stress -0.0163 -0.0458 0.0086 -0.0172 0.0143 -0.5130
Be1 0.01362 0.04385 0.01470
Be2 -0.03982 -0.07825 -0.01248
Mg1 -0.02870 0.00822 0.01761
Mg2 0.04002 -0.05192 -0.00162
Mg3 -0.02835 -0.05187 0.01621
Mg4 0.03575 0.04257 0.00120
Mg5 -0.03042 -0.06802 -0.01843
Mg6 -0.00438 -0.04620 -0.01347
Mg7 0.05296 0.03184 -0.02112
Cl1 0.00173 -0.01047 0.00440
Cl2 0.01382 0.03384 0.03389
Cl3 -0.01063 -0.04502 -0.04097
Cl4 0.00444 0.03135 0.05069
Cl5 0.00493 -0.04618 -0.04410
Cl6 -0.01426 -0.02436 -0.04181
Cl7 0.01822 0.00689 0.01204
Cl8 -0.00872 -0.02497 -0.00936
Cl9 0.00019 -0.01990 -0.03859
Cl10 -0.00369 -0.00504 -0.00713
Cl11 0.00147 -0.02766 -0.05470
Cl12 -0.00846 -0.02070 -0.03609
Cl13 -0.00482 0.00715 0.02581
Cl14 0.00037 0.02208 0.03680
Cl15 0.00596 0.00023 -0.01500
Cl16 -0.00295 0.03685 0.05134
Cl17 -0.00210 -0.00110 0.00530
Cl18 -0.00214 0.03064 0.05023
Cl19 -0.00263 -0.03275 -0.05167
Cl20 0.01350 0.04755 0.04134
Cl21 0.00573 -0.03337 -0.06095
Cl22 -0.00837 0.04306 0.03919
Cl23 0.01358 0.01668 0.04194
Cl24 -0.00838 -0.00617 0.00224
As1 -0.01102 -0.08379 0.04339
As2 -0.02167 0.07828 0.00550
As3 0.04647 0.17931 -0.01585
As4 0.05003 0.10705 0.05639
As5 -0.03502 0.01786 -0.00902
As6 -0.04732 -0.12021 -0.05065
Ba1 0.00650 0.01236 0.01249
Ba2 0.00768 -0.01616 -0.02490
Ba3 -0.00022 -0.01418 -0.01287
Ba4 0.00024 0.03008 0.01075
Ba5 0.00813 -0.00063 0.01076
Ba6 -0.00619 0.00352 0.00504
Ba7 0.02547 -0.01430 -0.00483
Ba8 -0.02298 0.01032 0.00511
Ba9 -0.00503 0.01020 0.01631
Ba10 -0.01450 0.00794 -0.00512
Ba11 0.01906 -0.00099 -0.00117
Ba12 -0.01709 -0.01553 -0.01880
```

A change of one cycle is a polarisation of one electron's charge times that vector over the volume. For the strain zz the phases change by 0.00199, -0.00292, 0.00193 over 2%. Multiplying by the unstrained vectors, dividing by 1449.56 Å³ and by the strain, and taking 1 e/Å² as 16.022 C/m² gives 0.009, -0.019, 0.018 C/m² along x, y and z. Here and below a 3×6 matrix has the polarisation along x, y and z as rows and the strains xx, yy, zz, yz, xz and xy as columns. With the atoms held, and averaged over the symmetry, the piezoelectric tensor e in C/m² is:

```
 0.009  -0.013   0.009  -0.008   0.002   0.002
-0.002   0.008  -0.019  -0.003  -0.009  -0.014
 0.001  -0.009   0.018  -0.013   0.006  -0.007
```

Real atoms don't stay put. The strain's forces on them, Λ, shift them by Φ⁻¹Λ, where Φ is the force constants, and the Born charges turn those shifts into a polarisation. The shifts, in Å for a strain of 1, are the following for one atom of each site, along x, y and z:

| Site | xx | yy | zz | yz | xz | xy |
| --- | --- | --- | --- | --- | --- | --- |
| Be1 | -0.63 0.05 -0.60 | 0.23 0.81 0.00 | -0.66 0.07 -1.33 | -0.89 -0.94 -0.54 | -0.32 -0.30 -0.50 | -1.04 0.27 -0.66 |
| Be2 | 0.42 -0.01 0.39 | 0.09 0.28 -0.15 | 1.06 -0.60 0.49 | 0.46 -1.08 0.42 | 0.43 -0.25 0.42 | 0.47 -0.88 0.84 |
| Mg1 | 1.69 0.46 -0.87 | 0.91 1.06 -1.53 | 0.60 0.83 -1.50 | -0.21 -2.11 1.48 | -0.84 -0.23 0.43 | 0.16 0.48 -0.48 |
| Mg2 | 0.22 -1.18 0.88 | 1.22 1.17 -1.01 | 0.29 -0.42 -0.67 | -0.17 -0.42 0.57 | 0.93 -0.15 0.14 | 0.02 0.50 -0.37 |
| Mg3 | -0.58 0.44 -0.03 | 1.64 2.44 -0.55 | -0.39 -0.67 -0.96 | -1.04 -0.27 0.44 | 1.01 -0.17 -0.11 | -0.40 -0.56 -0.64 |
| Mg4 | 0.41 -0.11 -0.89 | 1.11 -0.33 0.52 | -0.72 0.44 -1.80 | -0.78 -0.63 -0.54 | -0.47 -0.25 0.12 | -1.28 0.06 -0.82 |
| Mg5 | -0.75 0.84 0.81 | -0.61 1.23 -0.62 | 1.45 -1.29 0.24 | 0.55 -1.04 -0.21 | 0.46 0.01 -0.39 | 0.77 0.26 0.86 |
| Mg6 | -0.10 -0.34 -0.35 | 0.63 0.03 1.46 | 0.45 -0.97 0.37 | -0.17 0.16 -0.53 | 0.74 -0.18 0.44 | 0.95 -0.90 1.23 |
| Mg7 | 1.13 -0.71 -1.15 | -1.00 -0.80 -0.35 | 1.74 0.04 -1.05 | 0.64 -1.78 -0.78 | -1.04 -0.40 0.56 | 0.26 -0.04 1.05 |
| Cl1 | 2.81 -0.65 -0.16 | 1.47 1.19 -0.99 | 1.25 -1.92 -0.05 | -0.09 -0.68 -0.38 | 0.95 -0.27 0.42 | -0.53 0.10 -0.60 |
| Cl2 | -2.01 1.21 2.95 | -2.10 -2.23 2.86 | -2.74 2.07 6.64 | -1.22 1.95 1.05 | 0.09 -0.21 0.42 | 0.67 0.08 -0.64 |
| Cl3 | -0.94 0.25 -0.40 | 0.47 0.56 -0.08 | -0.71 -0.02 -0.61 | 0.63 0.11 0.39 | -0.41 0.59 -0.33 | -0.17 0.93 0.98 |
| Cl4 | -0.47 -0.31 0.19 | -1.13 -0.89 0.19 | 0.51 -0.20 0.65 | -0.41 0.75 -0.30 | 0.16 -0.97 0.62 | -0.41 -0.07 -0.42 |
| Cl5 | -0.83 -0.02 1.40 | 0.61 -0.93 0.87 | -0.41 0.42 2.64 | 0.84 0.76 0.07 | 0.00 0.76 -0.45 | -0.32 0.85 0.59 |
| Cl6 | 0.50 0.97 0.01 | -0.03 1.33 0.30 | -0.21 -0.34 -1.13 | 0.22 -0.14 -0.69 | 0.50 0.54 -0.52 | 0.23 0.54 -0.29 |
| Cl7 | -1.48 -1.21 0.13 | -1.66 -2.07 0.26 | -2.90 -0.31 -0.75 | -0.77 0.61 -1.71 | -0.31 0.19 -0.56 | 0.36 0.32 0.67 |
| Cl8 | 1.39 -0.24 -0.49 | 1.70 1.47 -0.14 | 1.83 -0.36 -0.41 | -0.33 -0.11 0.64 | 1.06 -0.28 0.70 | -0.47 0.04 -0.57 |
| Cl9 | 0.00 -0.18 -1.04 | 0.33 0.71 -0.68 | -0.64 -0.90 0.86 | 0.41 0.07 0.12 | 0.29 0.20 -0.82 | -0.57 -0.04 0.73 |
| Cl10 | -1.00 0.74 -1.08 | 0.40 1.02 -0.15 | -0.77 1.18 -3.33 | -0.42 0.34 -1.13 | -0.41 0.09 0.30 | -0.34 0.49 -0.68 |
| Cl11 | -0.23 -0.10 0.62 | 0.41 -0.68 0.44 | -0.48 -0.01 0.81 | 0.69 0.54 -0.40 | 0.02 1.11 -0.59 | -0.16 0.47 0.81 |
| Cl12 | 0.04 0.46 0.76 | 0.33 -1.44 0.14 | -1.57 1.65 -0.26 | 0.54 0.95 0.50 | -0.61 0.56 -0.64 | 0.39 0.06 0.21 |
| Cl13 | 0.04 -0.56 -1.69 | -0.41 -1.59 -0.20 | 0.09 0.39 -1.16 | -0.08 0.93 0.19 | -0.59 0.25 0.55 | 0.43 0.17 -0.85 |
| Cl14 | -0.10 0.21 1.83 | -0.44 1.13 0.49 | 0.54 -0.64 1.01 | -0.52 -0.09 -0.71 | 0.62 -0.20 0.62 | -0.34 0.10 -0.32 |
| Cl15 | 4.49 0.50 -0.55 | 0.66 -0.32 -1.25 | 2.66 2.42 -3.14 | 0.93 0.67 1.37 | -1.23 0.07 0.62 | 0.24 0.52 -0.44 |
| Cl16 | 0.25 -0.95 -0.25 | -0.82 1.18 -0.42 | 0.93 -1.01 0.03 | -0.79 0.46 -0.52 | 0.75 -1.04 1.09 | -0.17 0.11 -0.95 |
| Cl17 | -4.46 -0.08 0.22 | -1.06 -0.26 -0.02 | 0.12 -0.83 1.41 | 0.97 -0.23 0.29 | 0.09 -0.02 -0.71 | 0.52 -0.28 0.72 |
| Cl18 | -0.13 0.36 -0.20 | -0.85 0.35 -0.10 | 0.31 0.20 -0.58 | -0.27 0.20 0.30 | -0.43 -0.79 0.34 | -0.01 -0.54 -0.82 |
| Cl19 | -0.05 0.19 -0.72 | 0.59 0.02 -0.45 | -0.86 0.38 -0.35 | 0.70 0.05 0.42 | -0.34 1.20 -0.77 | 0.17 0.26 0.53 |
| Cl20 | -0.98 -0.37 0.85 | -1.28 -1.24 0.25 | -0.36 0.30 1.20 | -0.07 0.68 -0.02 | 0.18 -0.31 -0.02 | -0.16 -0.78 -0.98 |
| Cl21 | 0.62 -0.45 -0.19 | 0.24 -1.72 -0.04 | -0.67 0.54 0.00 | 1.31 0.35 0.73 | -0.63 0.91 -1.06 | 0.30 -0.01 1.43 |
| Cl22 | -0.93 0.50 -0.38 | -1.23 0.62 -0.17 | -0.21 0.02 0.23 | -0.11 -0.02 0.08 | -0.43 -0.32 -0.12 | -0.19 -0.79 -1.14 |
| Cl23 | 0.10 0.20 0.58 | -0.60 -1.55 0.20 | 0.94 0.74 0.71 | 0.33 0.53 -0.01 | -0.59 -0.25 0.61 | -0.04 -0.12 -0.04 |
| Cl24 | 3.17 -0.52 0.66 | 2.99 -0.55 1.72 | 0.36 -2.14 2.11 | -1.65 0.03 -1.05 | 1.96 -0.29 0.18 | 1.14 -0.26 1.23 |
| As1 | -0.21 -0.09 -0.38 | 1.24 0.61 -0.49 | -0.52 0.24 -1.84 | -0.78 -1.18 0.25 | -0.23 -0.36 0.21 | -0.80 0.79 -0.88 |
| As2 | 1.36 -0.18 -0.19 | -0.37 0.45 0.43 | 0.46 -0.50 1.07 | -0.13 -0.46 0.48 | 0.47 -0.27 0.60 | 0.62 -0.13 0.09 |
| As3 | 0.50 -0.20 0.93 | -0.95 -0.02 -0.13 | 1.48 -0.79 0.87 | 0.44 -0.90 -0.61 | 0.23 -0.17 0.18 | 0.51 -1.85 0.78 |
| As4 | -1.10 -0.18 0.55 | 1.30 1.04 1.66 | -1.20 -0.29 -1.57 | -1.43 -0.20 -1.35 | 1.17 -0.22 0.15 | -1.85 -1.06 -2.00 |
| As5 | -0.13 0.23 -1.53 | 0.76 1.55 -1.29 | 0.07 0.17 -2.36 | -0.45 -1.07 0.15 | -0.42 -0.06 0.10 | 0.31 -0.22 0.07 |
| As6 | 0.55 0.43 -1.40 | -0.75 0.04 -1.87 | 1.30 0.11 0.72 | 0.54 -1.48 0.91 | -1.09 -0.27 -0.61 | 1.26 0.77 2.15 |
| Ba1 | 0.32 -0.09 -0.30 | -0.22 -1.18 -0.42 | 0.01 0.44 -0.15 | 0.17 0.49 0.50 | -0.44 0.20 -0.21 | -0.08 -0.22 0.14 |
| Ba2 | -0.57 0.18 -0.58 | -0.03 1.46 -0.80 | -0.60 0.25 -0.99 | 0.35 -0.43 0.48 | -0.15 0.44 -0.61 | 0.02 0.21 0.04 |
| Ba3 | -2.41 -0.14 1.33 | -0.43 -2.42 1.34 | -1.96 0.75 3.09 | 0.21 1.90 0.48 | 0.35 0.57 -0.48 | 0.29 0.37 0.02 |
| Ba4 | 0.96 -0.46 -1.14 | -0.82 1.13 0.17 | 1.07 -1.96 -1.65 | -0.12 -0.96 -1.20 | -0.21 -0.20 0.54 | -0.02 -0.68 -1.35 |
| Ba5 | -0.82 -0.21 0.58 | -0.44 -0.19 0.03 | -0.12 -0.56 1.08 | 0.19 0.44 -0.10 | -0.01 0.01 -0.17 | -0.42 0.18 0.05 |
| Ba6 | 0.05 0.13 0.11 | -0.13 0.51 0.24 | -0.05 -0.07 0.26 | -0.03 0.31 -0.51 | 0.28 0.02 0.17 | -0.15 0.11 -0.25 |
| Ba7 | 1.85 -0.38 -0.01 | 0.34 1.03 -0.41 | 0.27 -1.23 1.30 | -0.49 -0.35 -0.06 | -0.04 -0.05 0.21 | -0.68 0.05 0.52 |
| Ba8 | 1.28 0.35 0.04 | -0.06 -1.46 0.48 | 0.03 1.55 -1.35 | 0.37 0.91 -0.34 | 0.20 0.17 -0.15 | 0.66 0.35 -0.49 |
| Ba9 | -0.74 0.26 -0.33 | -0.31 -0.37 0.09 | -0.55 0.92 -0.12 | 0.18 0.38 0.35 | -0.37 0.04 -0.20 | 0.15 -0.07 -0.35 |
| Ba10 | -0.76 0.01 0.68 | -0.51 -2.10 0.94 | -0.19 -0.07 1.33 | 0.40 1.07 -0.23 | -0.27 0.21 0.01 | -0.04 -0.07 0.24 |
| Ba11 | -1.84 0.06 -1.03 | -0.97 0.72 -0.98 | -0.59 -0.33 -1.08 | 0.33 -0.63 0.19 | -1.19 -0.09 -0.54 | -1.01 -0.23 -0.12 |
| Ba12 | 0.09 0.92 1.42 | -0.44 -0.81 0.19 | 0.25 2.32 1.04 | 1.01 1.59 1.04 | 0.14 0.44 -0.20 | 0.73 0.36 1.15 |

They add this to e, in C/m²:

```
-0.061  -0.046  -0.005   0.082  -0.044  -0.022
 0.012  -0.015   0.014   0.009   0.034   0.010
-0.020  -0.007  -0.034   0.037  -0.041   0.006
```

So the whole tensor is:

```
-0.052  -0.059   0.003   0.074  -0.042  -0.020
 0.010  -0.007  -0.005   0.005   0.025  -0.004
-0.019  -0.016  -0.016   0.024  -0.036  -0.001
```

Its largest entry has a size of 0.07 ± 0.01 C/m². None of the tests changes it in these digits.

The same shifts lower the elastic constants by ΛᵀΦ⁻¹Λ/V, from a mean of 73.8 GPa for C₁₁, C₂₂ and C₃₃ with the atoms held to 54.0. At zero field, in GPa, they are:

```
50.8  19.5  17.8   0.0  -0.9  -0.1
19.5  64.9  20.2   4.3   0.2   0.7
17.8  20.2  46.2  -0.3  -0.4  -1.7
 0.0   4.3  -0.3  11.9  -0.4  -0.3
-0.9   0.2  -0.4  -0.4  12.3  -0.2
-0.1   0.7  -1.7  -0.3  -0.2  15.1
```

The response to a stress is d = e C⁻¹, in pC/N:

```
-0.92  -1.36   1.01   6.57  -3.27  -1.10
 0.37  -0.22  -0.13   0.60   2.06  -0.19
-0.28  -0.24  -0.14   2.03  -2.87  -0.06
```

Over all directions, the largest longitudinal coefficient, the charge on two faces for a force across them, is 3.5 ± 0.1 pC/N, along (-0.66, 0.42, -0.62). Worked out again, it changes by 0.03 with every frequency raised by 0.14%, as the tests moved the first frozen mode, with its noise added in quadrature; by 0.02 with the Born charges raised by the program's estimate of their error. In quadrature those give 0.03. The strained cells' mesh, cutoff and step weren't tested, and aren't in these error bars. In Kelvin's form, which doubles the shear constants, the lowest eigenvalue of the elastic constants is 21.6 GPa.

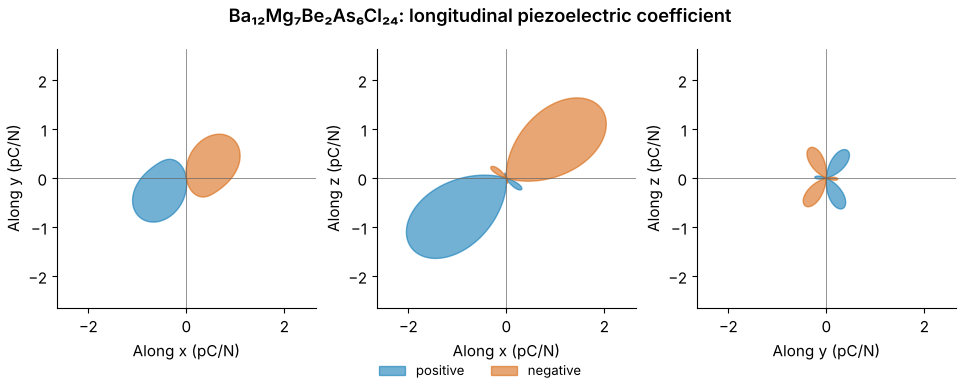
The longitudinal piezoelectric coefficient of polymorph F1 of Ba12Mg7Be2As6Cl24 in the three Cartesian planes. The distance from the centre is its size along that direction, and the colour its sign. A plane that looks empty has almost none.

## Polarisation

The point group 1 is polar. A polarisation has a meaning only against a non-polar reference, and the nearest centrosymmetric arrangement that was found in this cell needs an atom to move by 1.34 Å, so none is given.

## Second harmonics

Third-order perturbation theory in r²SCAN gives the electrons' static second-order susceptibility, half of which is the second-harmonic tensor. In pm/V, with the harmonic's polarisation as rows and the pump's pairs xx, yy, zz, yz, xz and xy as columns, it returned the susceptibility:

```
-1.2750   2.7023  -0.4837   0.3456   0.1409  -1.5816
-1.5816  -3.6632   0.5570   0.6598   0.3456   2.7023
 0.1409   0.6598  -0.7536   0.5570  -0.4837   0.3456
```

Halved and averaged over the symmetry, that is:

```
-0.638   1.351  -0.242   0.173   0.070  -0.791
-0.791  -1.832   0.278   0.330   0.173   1.351
 0.070   0.330  -0.377   0.278  -0.242   0.173
```

The largest static second-harmonic coefficient is d₂₂ = -1.832 ± 0.008 pm/V, and the root mean square for a powder is 1.34. That error bar is the program's own estimate, and leaves out the cutoff and the relaxation's tolerance, which can matter more. These are the limits at long wavelength. The indices' dispersion, which decides whether the phases can be matched, isn't included.

The error bars are numerical, and rounded up. They leave out the functional's own error, which is usually the larger, and all effects of temperature.

These are this log's own runs. The modes and the unstrained crystal's tensors are from those of the earlier logs, whose wall times name their builds.

```
Our DFT code, r²SCAN+rVV10, the stress and forces of a strained cell: 51 atoms (P1 at rest), 4×3×2 k-points, 500 eV, 29 s (median of 12 runs) on one NVIDIA H100 GPU
```

## Limits

All values are at 0 K, for a single domain.
